# The statistical mechanics of SrVPo3

The nominal charges in SrVPo3 are Sr +2, V +4 and Po -2. This works out the orderings within each of its polymorphs, which polymorph is lowest at each temperature, and whether it would split into other compounds. These energies come from the open learned potential PET-MAD (pet-mad-s v1.6.0), an open potential that learned r²SCAN, not from DFT, and are for static structures at zero pressure. Heights are in meV per atom above the lowest state that the search found. A structure is given by its space group, its conventional cell in Å and degrees, and one atom of each site, with its Wyckoff position and fractional coordinates. Wave vectors and meshes refer to the primitive cell that was calculated, which isn't always the one printed. An atom's neighbours are those within 1.2 times the distance of its nearest, with each distance scaled by the two atoms' covalent radii, and any within the sum of those radii.

## Exchanges

The energy in eV to exchange two atoms and relax, from the cheapest to the dearest exchange tried:
In S1, in a cell of 40 atoms: V with Sr, 3.35 to 4.53.
In S3, in a cell of 40 atoms: V with Sr, 2.65 to 4.55.
In S4, in a cell of 40 atoms: V with Sr, 1.59 to 3.32.
In S5, in a cell of 40 atoms: V with Sr, 2.64 to 3.51.
In S6, in a cell of 40 atoms: V with Sr, 1.88 to 3.90.
In S7, in a cell of 40 atoms: V with Sr, 2.15 to 3.58.
In S8, in a cell of 60 atoms: V with Sr, 2.68 to 3.13.
In S9, in a cell of 40 atoms: V with Sr, 2.20 to 3.12.
In S10, in a cell of 40 atoms: V with Sr, 1.44 to 2.94.
In S11, in a cell of 60 atoms: V with Sr, 2.23 to 3.75.
In S13, in a cell of 40 atoms: V with Sr, 1.29 to 4.08.
In S15, in a cell of 40 atoms: V with Sr, 1.62 to 3.76.

## Competing phases

18 phases of these elements were relaxed in the same potential. They are known or predicted structures, some with an element swapped. The lowest mixture of them with the composition SrVPo3, by shares of the atoms, with formation energies in eV per atom:
0.4000 of Po (C2), 0.0000
0.4000 of SrPo (Fm-3m), -1.7729
0.2000 of V (Im-3m), 0.0000
The mixture's formation energy is -0.7092 and that of the lowest state of SrVPo3 is -0.6787 eV per atom, so the crystal lies 30.5 meV/atom above the mixture at 0 K, without zero-point energy. At 0 K in this potential, SrVPo3 is unstable against decomposition into Po, SrPo and V. A competing phase that the list lacks would raise that height.

Other phases, with the space group that each started in, its formation energy in eV per atom and its height in meV per atom above that mixture's plane:
V (Im-3m) 0.000, 0
Po (C2/m) 0.001, +1
VPo3 (P21/c) 0.004, +4
Po (Pm-3m) 0.011, +11
Po (R-3m) 0.013, +13
SrPo2 (I4/mcm) -1.130, +52
V3Po4 (C2/m) 0.062, +62
VPo2 (Pa-3) 0.207, +207
V (Fm-3m) 0.250, +250
Sr11Po10 (I4/mmm) -1.588, +269
Sr4Po3 (R-3m) -1.462, +564
Sr (Fm-3m) 0.000, +3546
Sr (P63/mmc) 0.003, +3548
Sr (P63/mmc) 0.003, +3549
Sr (Im-3m) 0.005, +3551

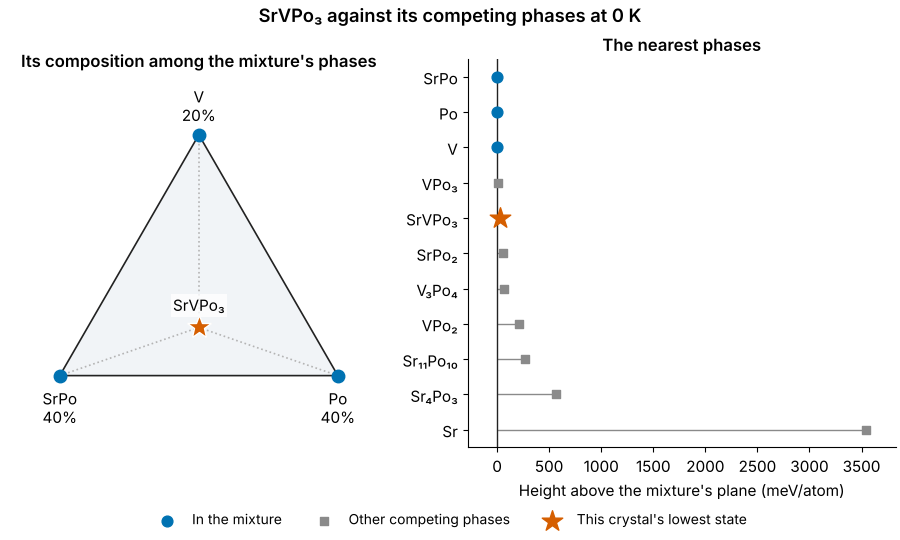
At 0 K the lowest state of SrVPo3 lies 30.5 meV/atom above the lowest mixture of the competing phases that were tried, which by shares of the atoms is 40% SrPo, 40% Po and 20% V. On the right, the lowest form of each nearby phase is set against a plane through the mixture's energies.

## The polymorphs against temperature

A polymorph is one ordered structure, or one framework with all its orderings, and states of nearly the same structure count as one. Its free energy is its static energy, with the free energy of its own orderings if it has any, plus harmonic vibrations, which for a framework are interpolated between those of up to three orderings. The symmetry copies of a framework's lowest ordering don't count as entropy in it. Polymorphs don't mix: at each temperature the crystal takes the one of lowest free energy. The harmonic estimate flatters floppy frameworks, above all when hot, and knows nothing of melting. Orderings are worked out for only a few frameworks at most, so any other polymorph has no entropy of mixing, and its free energy is an upper bound.

The polymorphs in order of free energy at 300 K, with the space group (at a tolerance of its own, so it can differ from the other tables') and the volume in Å³/atom of the lowest state, and the energy in meV per atom above the products: static, and then the free energy at 100, 300, 600 and 900 K:
S1, P1, 32.40: +30.5; +33.6, +43.4, +59.7, +76.2
S3, P1, 32.83: +38.4; +41.5, +51.4, +67.8, +84.4
S5, P1, 35.01: +53.5; +54.7, +61.0, +72.0, +83.0 (soft modes, so its free energy is rough)
S7, P1, 35.30: +53.8; +55.0, +61.1, +71.8, +82.7 (soft modes, so its free energy is rough)
S11, P1, 32.65: +56.0; +56.6, +61.4, +70.2, +79.1 (soft modes, so its free energy is rough)
S4, P1, 33.15: +52.3; +54.7, +63.3, +77.7, +92.3
S26, P1, 32.56: +59.3; +59.3, +63.7, +71.7, +79.8 (soft modes, so its free energy is rough)
S27, P1, 33.57: +59.3; +59.3, +63.9, +72.1, +80.3 (soft modes, so its free energy is rough)
S29, P1, 32.48: +59.4; +59.3, +63.9, +72.1, +80.3 (soft modes, so its free energy is rough)
S6, P1, 33.64: +53.6; +56.3, +65.4, +80.7, +96.0
S13, P1, 33.24: +56.6; +58.6, +66.2, +79.4, +92.6
S40, P1, 32.57: +62.5; +62.4, +66.6, +74.3, +82.1 (soft modes, so its free energy is rough)
S38, P1, 32.44: +62.0; +62.4, +67.4, +76.4, +85.5 (soft modes, so its free energy is rough)
S52, P1, 34.75: +64.3; +63.9, +67.9, +75.2, +82.6 (soft modes, so its free energy is rough)
S43, P1, 32.38: +63.0; +63.1, +68.0, +76.7, +85.4 (soft modes, so its free energy is rough)
S15, P1, 32.89: +57.0; +59.6, +68.4, +83.3, +98.3

Would SrVPo3 split into other compounds? At each temperature in K, its lowest polymorph, that polymorph's free energy in meV per atom above the products', so that it splits where this is positive, and the reaction:
0 (static): S1, +30.5; SrVPo3 → 2 Po + SrPo + V
100: S1, +33.6; SrVPo3 → 2 Po + SrPo + V
200: S1, +38.0; SrVPo3 → SrPo + V + 2 Po
300: S1, +43.4; SrVPo3 → SrPo + V + 2 Po
450: S1, +51.5; SrVPo3 → SrPo + V + 2 Po
600: S1, +59.7; SrVPo3 → SrPo + V + 2 Po
750: S1, +68.0; SrVPo3 → SrPo + V + 2 Po
900: S1, +76.2; SrVPo3 → SrPo + V + 2 Po
The gases considered don't include Po vapour, so the hot rows may put the products too high, and the crystal too stable.

In this potential, at 100, 200, 300, 450, 600, 750 and 900 K SrVPo3 is unstable, and would split into Po, SrPo and V. The products are the lowest mixture of the competing phases at each temperature, as ordered harmonic solids or ideal gases at 1 bar. There are no liquids, so a temperature at which a gas appears is rough. They form no solid solutions, which flatters a hot crystal. Nothing here says how fast it would split. Among the products at 0 K, Po came from a known structure with an element swapped. At 300 K, the form of Po that is used had over 1% of imaginary modes in a small supercell, so the products' free energy is rough.

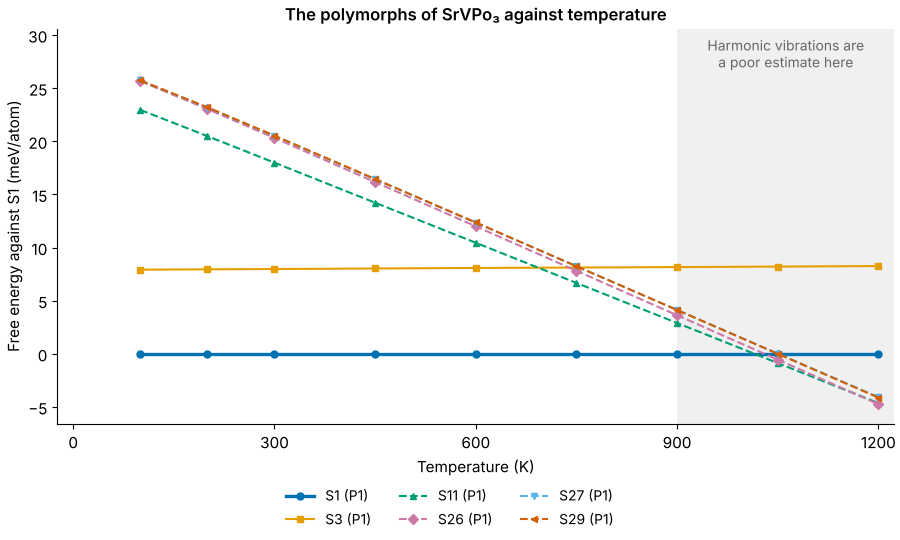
The free energies of the 6 polymorphs that come nearest to the lowest at some temperature up to 900 K, each with harmonic vibrations and any orderings of its own. The lowest is S1 from 100 to 900 K. The next is S3 at 300 K, 8.0 meV/atom higher, and S11 at 900 K, 2.9 meV/atom higher. Dashed lines are rough: S11, S26, S27 and S29 owe much to soft modes, where the harmonic estimate is poor.

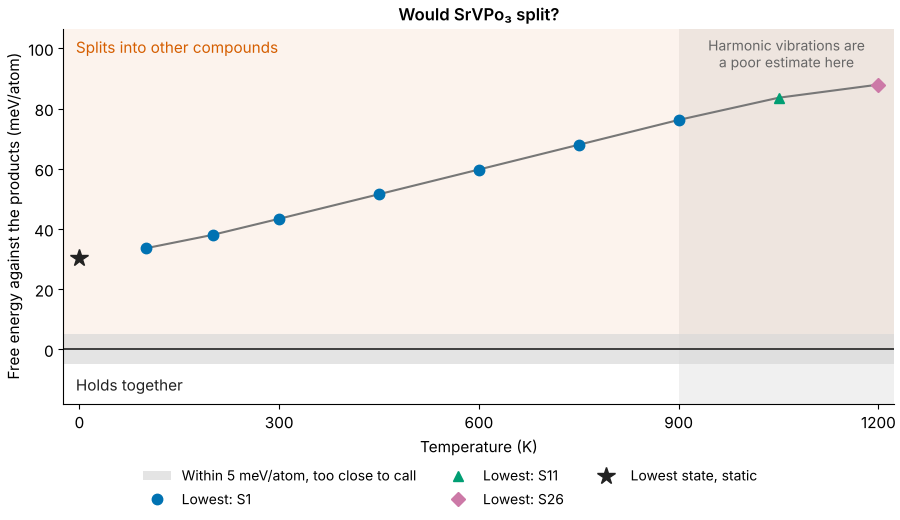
The free energy of the lowest polymorph against the lowest products at each temperature, in the learned potential with harmonic vibrations on both sides. It lies at +43.4 meV/atom at 300 K and +76.2 at 900 K. The products are Po, SrPo and V at 300 K, and the same at 900 K. They form no solid solutions, and nothing is allowed to melt.
